# The electronic properties of each polymorph of La2GaCu10Si5Sb6

La2GaCu10Si5Sb6 is treated as an alloy, with no charges. A search with a learned interatomic potential found its low states, of which a few were chosen to stand for the rest. The states were relaxed in DFT (VASP 6.6.1, r²SCAN+rVV10, PAW, a cutoff of 600 eV, no spin-orbit coupling and no U), keeping their symmetry. They were picked by the potential's energies, as the lowest states of the close polymorphs and of some unlike ones, with samples of the orderings, so some low states are left out. The relaxations used a coarser k-mesh than the final energies and bands. A structure is given by its space group, its conventional cell in Å and degrees, and one atom of each site, with its Wyckoff position and fractional coordinates. Wave vectors and meshes refer to the primitive cell that was calculated, which isn't always the one printed. An atom's neighbours are those within 1.2 times the distance of its nearest, with each distance scaled by the two atoms' covalent radii, and any within the sum of those radii.

## Each polymorph's properties

Each polymorph has its own properties, averaged over its own orderings and no others. An ordering's share is the potential's, for all the orderings that it stands for, times the Boltzmann factor of what DFT changes in the energy of its cell. Where one ordering's DFT energy is rough, its polymorph keeps the potential's shares, and DFT moves no weight. An error of 1 meV per atom in a large cell is several kT, so DFT's shares can fall on one ordering by chance, and the average under the potential's own shares follows in brackets. The spread is that over the orderings. The polymorphs' properties are for static structures, with no thermal expansion and no shift of the gap by vibrations.

Polymorph F1 at 100 K: F1-1 100%. That is 1.0 effective orderings, and the weights are the potential's.
volume: 18.19 Å³/atom
share that is metallic: 1.00
r²SCAN+rVV10 gap: 0.000 eV
density of states at the Fermi level: 0.293 per eV and atom

Polymorph F1 at 200 K: F1-1 100%. That is 1.0 effective orderings, and the weights are the potential's.
volume: 18.19 Å³/atom, spread 0.00 (18.19)
share that is metallic: 1.00
r²SCAN+rVV10 gap: 0.000 eV
density of states at the Fermi level: 0.293 per eV and atom

Polymorph F1 at 300 K: F1-1 100%. That is 1.0 effective orderings, and the weights are the potential's.
volume: 18.19 Å³/atom, spread 0.00 (18.19)
share that is metallic: 1.00
r²SCAN+rVV10 gap: 0.000 eV
density of states at the Fermi level: 0.293 per eV and atom

Polymorph F1 at 450 K: F1-1 99%, F1-11 1.1%. That is 1.0 effective orderings, and the weights are the potential's.
volume: 18.19 Å³/atom, spread 0.01 (18.19)
share that is metallic: 1.00
r²SCAN+rVV10 gap: 0.000 eV
density of states at the Fermi level: 0.293 per eV and atom, spread 0.000 (0.293)

Polymorph F1 at 600 K: F1-1 94%, F1-11 6.0%. That is 1.1 effective orderings, and the weights are the potential's.
volume: 18.19 Å³/atom, spread 0.02 (18.19)
share that is metallic: 1.00
r²SCAN+rVV10 gap: 0.000 eV
density of states at the Fermi level: 0.293 per eV and atom, spread 0.000 (0.293)

Polymorph F1 at 750 K: F1-1 84%, F1-11 16%. That is 1.4 effective orderings, and the weights are the potential's.
volume: 18.20 Å³/atom, spread 0.03 (18.20)
share that is metallic: 1.00
r²SCAN+rVV10 gap: 0.000 eV
density of states at the Fermi level: 0.293 per eV and atom, spread 0.000 (0.293)

Polymorph F1 at 900 K: F1-1 70%, F1-11 30%. That is 1.7 effective orderings, and the weights are the potential's.
volume: 18.21 Å³/atom, spread 0.03 (18.21)
share that is metallic: 1.00
r²SCAN+rVV10 gap: 0.000 eV
density of states at the Fermi level: 0.293 per eV and atom, spread 0.001 (0.293)

Polymorph F1 at 1050 K: F1-1 54%, F1-11 46%. That is 2.0 effective orderings, and the weights are the potential's.
volume: 18.22 Å³/atom, spread 0.03 (18.22)
share that is metallic: 1.00
r²SCAN+rVV10 gap: 0.000 eV
density of states at the Fermi level: 0.293 per eV and atom, spread 0.001 (0.293)

Polymorph F1 at 1200 K: F1-11 61%, F1-1 39%. That is 1.9 effective orderings, and the weights are the potential's.
volume: 18.23 Å³/atom, spread 0.03 (18.23)
share that is metallic: 1.00
r²SCAN+rVV10 gap: 0.000 eV
density of states at the Fermi level: 0.293 per eV and atom, spread 0.001 (0.293)

Polymorph F1 at 1500 K: F1-11 86%, F1-1 14%. That is 1.3 effective orderings, and the weights are the potential's.
volume: 18.25 Å³/atom, spread 0.02 (18.25)
share that is metallic: 1.00
r²SCAN+rVV10 gap: 0.000 eV
density of states at the Fermi level: 0.294 per eV and atom, spread 0.000 (0.294)

Polymorph F1 at 1800 K: F1-11 99%, F1-1 1.4%. That is 1.0 effective orderings, and the weights are the potential's.
volume: 18.26 Å³/atom, spread 0.01 (18.26)
share that is metallic: 1.00
r²SCAN+rVV10 gap: 0.000 eV
density of states at the Fermi level: 0.294 per eV and atom, spread 0.000 (0.294)

Polymorph F1-2, which is taken as one ordered structure:
volume: 18.15 Å³/atom
share that is metallic: 1.00
r²SCAN+rVV10 gap: 0.000 eV
density of states at the Fermi level: 0.301 per eV and atom

Polymorph S19, which is taken as one ordered structure:
volume: 18.21 Å³/atom
share that is metallic: 1.00
r²SCAN+rVV10 gap: 0.000 eV
density of states at the Fermi level: 0.286 per eV and atom

The average density of states at the Fermi level of polymorph F1 at 900 K, as each ordering's share times its value:
F1-1: 0.6962 × 0.293 = 0.2038
F1-11: 0.3038 × 0.294 = 0.0893
The sum is 0.2931 over shares of 1.0000, which gives 0.293 per eV and atom.

The mean density of states of polymorph F1 at 300 K, per eV and atom, every 0.2 eV from -8 eV, with each ordering's valence top or Fermi level at 0:
0.13 0.13 0.14 0.11 0.11 0.09 0.09 0.17 0.27 0.32 0.34 0.42 0.47 0.58 0.64 0.83 1.06 1.40 1.88 2.05 2.07 2.56 2.69 2.51 1.79 1.02 0.78 0.68 0.64 0.65 0.62 0.53 0.50 0.49 0.43 0.41 0.33 0.32 0.31 0.25 0.29 0.35 0.35 0.35 0.38 0.32 0.36 0.37 0.49 0.75 1.31 2.14 1.70 0.91 0.73

The mean density of states of polymorph F1 at 900 K, per eV and atom, every 0.2 eV from -8 eV, with each ordering's valence top or Fermi level at 0:
0.12 0.14 0.12 0.12 0.12 0.09 0.09 0.15 0.24 0.30 0.35 0.43 0.46 0.57 0.63 0.80 1.00 1.35 1.85 2.00 2.06 2.54 2.72 2.53 1.89 1.09 0.81 0.70 0.64 0.64 0.63 0.54 0.50 0.50 0.44 0.40 0.34 0.35 0.31 0.27 0.29 0.33 0.32 0.35 0.38 0.34 0.36 0.38 0.46 0.68 1.22 2.06 1.87 0.95 0.72

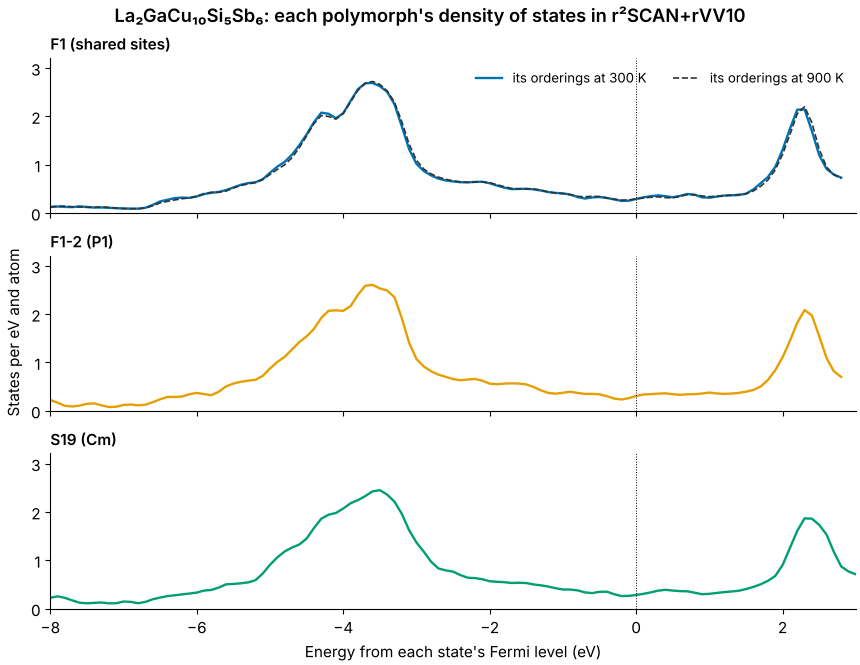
The density of states of F1, F1-2 and S19. F1 is averaged over its own static orderings, as weighted at 300 and 900 K. Each state's Fermi level is put at 0, and each is smeared by 0.1 eV.
